# Infrared spectrum and reflectivity: LiScAlPbBr9, polymorph F1

The nominal charges in LiScAlPbBr9 are Li +1, Sc +3, Al +3, Pb +2 and Br -1.

The state of this polymorph that was run is F1-1.

## The lines

A vibration absorbs infrared light if it moves charge. Its dipole p is the sum over the atoms of the Born charge times the mass-weighted eigenvector over the root of the mass. The modes are from r²SCAN+rVV10 and the Born charges from r²SCAN, both in our DFT code. A line's strength, averaged over directions, is 974.88 |p|² in km/mol of cells, with p in e/√amu. For the strongest, at 244 cm⁻¹ (A), that is 974.88 × 0.92368 = 900.5 km/mol, or 450.2 for each of the cell's 2 formula units.

| cm⁻¹ | µm | Symmetry | Strength (km/mol per formula unit) | Share of all (%) | Share along x, y, z (%) | Kinetic energy and motion |
| --- | --- | --- | --- | --- | --- | --- |
| 21.2 | 470.8 | A | 0.316 | 0.0 | 4 61 35 | Br 78%, Pb 16% |
| 22.6 | 442.5 | A | 0.363 | 0.0 | 4 86 11 | Br 72%, Pb 23% |
| 25.7 | 389.8 | A | 0.450 | 0.0 | 36 15 50 | Br 68%, Pb 27% |
| 27.9 | 358.1 | A | 0.486 | 0.0 | 0 93 7 | Br 90% |
| 29.6 | 338.0 | A | 1.45 | 0.1 | 27 4 69 | Br 89%; turns AlBr₄ groups |
| 33.6 | 297.9 | A | 0.900 | 0.0 | 34 51 15 | Br 90% |
| 36.0 | 277.4 | A | 0.153 | 0.0 | 46 36 18 | Br 74%, Pb 21% |
| 38.7 | 258.6 | A | 1.22 | 0.0 | 3 20 78 | Br 79%, Pb 17% |
| 43.3 | 230.8 | A | 3.71 | 0.1 | 5 92 3 | Br 65%, Pb 31% |
| 45.6 | 219.2 | A | 1.79 | 0.1 | 11 89 0 | Br 65%, Pb 31% |
| 48.0 | 208.5 | A | 3.98 | 0.2 | 8 1 90 | Br 82% |
| 49.0 | 204.0 | A | 0.408 | 0.0 | 0 10 90 | Br 69%, Pb 28% |
| 50.0 | 199.9 | A | 1.29 | 0.0 | 38 10 53 | Br 88% |
| 52.7 | 189.8 | A | 16.7 | 0.6 | 60 40 0 | Br 71%, Pb 28% |
| 57.7 | 173.4 | A | 22.5 | 0.9 | 26 26 48 | Br 56%, Pb 38% |
| 60.4 | 165.6 | A | 3.33 | 0.1 | 39 42 19 | Br 80% |
| 63.7 | 157.1 | A | 0.739 | 0.0 | 1 0 99 | Br 71%, Pb 15% |
| 66.3 | 150.9 | A | 10.0 | 0.4 | 100 0 0 | Br 76%, Pb 21% |
| 67.1 | 149.0 | A | 27.3 | 1.0 | 74 2 24 | Br 69%, Pb 27% |
| 68.7 | 145.6 | A | 4.34 | 0.2 | 83 2 15 | Br 81%, Pb 16% |
| 70.3 | 142.3 | A | 12.2 | 0.5 | 78 21 0 | Br 81% |
| 72.9 | 137.2 | A | 0.175 | 0.0 | 64 26 9 | Br 93% |
| 74.1 | 134.9 | A | 13.8 | 0.5 | 24 2 74 | Br 87% |
| 75.0 | 133.3 | A | 0.183 | 0.0 | 55 34 11 | Br 89% |
| 77.2 | 129.6 | A | 6.33 | 0.2 | 89 0 11 | Br 91% |
| 78.6 | 127.2 | A | 2.68 | 0.1 | 42 7 51 | Br 91% |
| 79.3 | 126.1 | A | 0.729 | 0.0 | 63 0 37 | Br 87% |
| 85.6 | 116.8 | A | 10.4 | 0.4 | 68 32 0 | Br 91%; bends AlBr₄ groups |
| 89.4 | 111.9 | A | 23.7 | 0.9 | 10 59 31 | Br 88%; bends AlBr₄ groups |
| 96.7 | 103.4 | A | 0.137 | 0.0 | 47 1 52 | Br 84% |
| 97.9 | 102.1 | A | 11.7 | 0.4 | 41 37 22 | Br 89% |
| 99.4 | 100.6 | A | 0.915 | 0.0 | 0 95 4 | Br 84% |
| 100.5 | 99.5 | A | 13.5 | 0.5 | 1 28 71 | Br 93%; bends AlBr₄ groups |
| 102.0 | 98.0 | A | 7.53 | 0.3 | 13 58 29 | Br 86% |
| 103.9 | 96.2 | A | 5.99 | 0.2 | 4 32 64 | Br 92% |
| 105.0 | 95.3 | A | 0.648 | 0.0 | 38 59 3 | Br 90%; bends AlBr₄ groups |
| 105.6 | 94.7 | A | 2.00 | 0.1 | 3 81 16 | Br 88%; bends AlBr₄ groups |
| 108.4 | 92.2 | A | 19.7 | 0.8 | 0 36 64 | Br 95% |
| 109.6 | 91.3 | A | 7.03 | 0.3 | 93 4 3 | Br 90% |
| 111.4 | 89.8 | A | 93.0 | 3.6 | 98 0 2 | Br 87% |
| 113.4 | 88.1 | A | 1.19 | 0.0 | 55 5 39 | Br 90% |
| 114.8 | 87.1 | A | 4.67 | 0.2 | 25 70 5 | Br 94%; bends AlBr₄ groups |
| 117.5 | 85.1 | A | 21.9 | 0.8 | 14 50 36 | Br 92% |
| 119.4 | 83.7 | A | 0.544 | 0.0 | 2 18 80 | Br 95% |
| 121.3 | 82.4 | A | 18.4 | 0.7 | 24 5 70 | Br 91% |
| 122.3 | 81.8 | A | 2.96 | 0.1 | 29 13 58 | Br 95%; bends AlBr₄ groups |
| 126.9 | 78.8 | A | 5.75 | 0.2 | 0 22 78 | Br 95% |
| 129.2 | 77.4 | A | 5.53 | 0.2 | 64 35 2 | Br 93% |
| 131.4 | 76.1 | A | 9.83 | 0.4 | 4 7 89 | Br 95% |
| 134.4 | 74.4 | A | 20.2 | 0.8 | 97 0 3 | Br 92% |
| 136.5 | 73.2 | A | 11.5 | 0.4 | 73 4 23 | Br 92% |
| 137.0 | 73.0 | A | 0.400 | 0.0 | 12 53 35 | Br 97% |
| 141.3 | 70.8 | A | 4.44 | 0.2 | 38 6 56 | Br 86% |
| 162.3 | 61.6 | A | 49.4 | 1.9 | 96 2 2 | Br 51%, Li 41% |
| 165.4 | 60.5 | A | 4.68 | 0.2 | 73 7 20 | Br 95% |
| 170.4 | 58.7 | A | 39.0 | 1.5 | 72 12 17 | Br 72%, Li 24% |
| 189.5 | 52.8 | A | 142 | 5.4 | 47 1 51 | Li 80% |
| 198.5 | 50.4 | A | 152 | 5.8 | 99 1 0 | Li 75%, Br 15% |
| 207.8 | 48.1 | A | 0.410 | 0.0 | 62 11 28 | Br 100%; stretches Al–Br symmetrically |
| 208.1 | 48.0 | A | 2.29 | 0.1 | 5 0 95 | Br 99%; stretches Al–Br symmetrically |
| 227.4 | 44.0 | A | 134 | 5.1 | 86 3 11 | Li 77% |
| 231.3 | 43.2 | A | 14.4 | 0.6 | 91 1 9 | Sc 66%, Br 21%; stretches Sc–Br |
| 238.6 | 41.9 | A | 136 | 5.2 | 72 1 28 | Sc 62%, Br 20%, Li 17%; stretches Sc–Br |
| 241.2 | 41.5 | A | 35.8 | 1.4 | 34 14 53 | Sc 70%, Br 24%; stretches Sc–Br |
| 243.9 | 41.0 | A | 450 | 17.3 | 12 49 39 | Sc 57%, Li 24%, Br 17%; stretches Sc–Br |
| 263.1 | 38.0 | A | 28.5 | 1.1 | 19 6 76 | Li 80% |
| 275.5 | 36.3 | A | 4.04 | 0.2 | 17 70 13 | Sc 80%, Br 19%; stretches Sc–Br |
| 281.0 | 35.6 | A | 142 | 5.5 | 17 62 21 | Sc 66%, Li 18%; stretches Sc–Br |
| 304.6 | 32.8 | A | 131 | 5.0 | 0 2 98 | Li 79% |
| 376.8 | 26.5 | A | 41.1 | 1.6 | 81 11 8 | Al 80%, Br 18%; stretches Al–Br out of phase |
| 385.5 | 25.9 | A | 258 | 9.9 | 0 99 1 | Al 79%, Br 17%; stretches Al–Br out of phase |
| 398.5 | 25.1 | A | 114 | 4.4 | 60 2 38 | Al 81%, Br 18%; stretches Al–Br out of phase |
| 408.1 | 24.5 | A | 107 | 4.1 | 1 24 75 | Al 82%, Br 17%; stretches Al–Br out of phase |
| 413.0 | 24.2 | A | 125 | 4.8 | 37 5 58 | Al 80%, Br 16%; stretches Al–Br out of phase |
| 421.2 | 23.7 | A | 51.8 | 2.0 | 21 27 53 | Al 82%, Br 15%; stretches Al–Br out of phase |

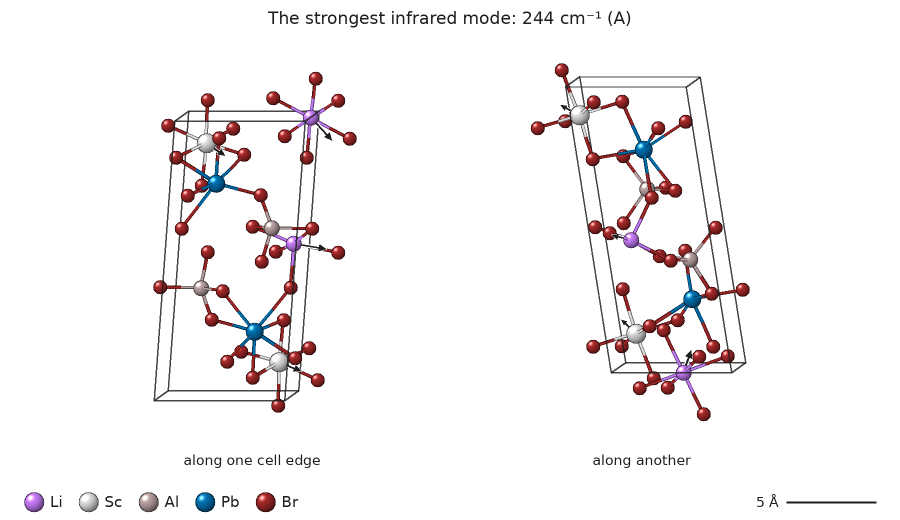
The strongest infrared mode of polymorph F1 of LiScAlPbBr9, at 244 cm⁻¹ (A). Its kinetic energy and motion: Sc 57%, Li 24%, Br 17%; stretches Sc–Br. The arrows give the atoms' displacements, much enlarged and seen along two edges of the cell. Those under 15% of the largest are left out.

## The spectrum

A line's oscillator tensor is S(αβ) = 4π(e²/4πε₀) p(α) p(β)/V, with e²/4πε₀ = 14.400 eV Å and V = 802.31 Å³, times 521.47² to put it in cm⁻². With ε∞, from the permittivity's run, in the last row:

| cm⁻¹ | S xx | yy | zz | yz | xz | xy |
| --- | --- | --- | --- | --- | --- | --- |
| 21.2 | 2 | 24 | 14 | 18 | 5 | 6 |
| 22.6 | 2 | 39 | 5 | 14 | 3 | 8 |
| 25.7 | 20 | 8 | 28 | 15 | 24 | 13 |
| 27.9 | 0 | 57 | 4 | -16 | 1 | -3 |
| 29.6 | 49 | 8 | 126 | 31 | 79 | 19 |
| 33.6 | 39 | 57 | 17 | 31 | 26 | 47 |
| 36.0 | 9 | 7 | 3 | -5 | -6 | 8 |
| 38.7 | 4 | 30 | 119 | 60 | -22 | -11 |
| 43.3 | 21 | 430 | 16 | 82 | -18 | -96 |
| 45.6 | 24 | 201 | 1 | -11 | 4 | -69 |
| 48.0 | 42 | 5 | 453 | 50 | 138 | 15 |
| 49.0 | 0 | 5 | 46 | -15 | -1 | 0 |
| 50.0 | 61 | 16 | 86 | -37 | 72 | -31 |
| 52.7 | 1268 | 836 | 0 | 6 | 7 | 1030 |
| 57.7 | 728 | 748 | 1360 | -1009 | 995 | -738 |
| 60.4 | 165 | 176 | 78 | -117 | 113 | -170 |
| 63.7 | 1 | 0 | 92 | -6 | -7 | 0 |
| 66.3 | 1254 | 5 | 0 | -1 | -23 | 79 |
| 67.1 | 2530 | 71 | 836 | -243 | -1455 | 423 |
| 68.7 | 453 | 12 | 81 | -31 | 192 | -72 |
| 70.3 | 1205 | 329 | 2 | -26 | 50 | -630 |
| 72.9 | 14 | 6 | 2 | 3 | -5 | -9 |
| 74.1 | 424 | 34 | 1282 | -208 | -737 | 119 |
| 75.0 | 13 | 8 | 3 | 4 | -6 | -10 |
| 77.2 | 709 | 3 | 85 | -16 | 245 | -46 |
| 78.6 | 141 | 24 | 173 | -65 | 156 | -58 |
| 79.3 | 58 | 0 | 34 | -4 | 44 | -5 |
| 85.6 | 886 | 416 | 2 | 32 | 46 | 607 |
| 89.4 | 291 | 1763 | 923 | -1276 | -518 | 717 |
| 96.7 | 8 | 0 | 9 | 1 | 9 | 1 |
| 97.9 | 611 | 539 | 323 | -417 | 444 | -574 |
| 99.4 | 0 | 110 | 5 | 24 | 1 | 4 |
| 100.5 | 17 | 471 | 1215 | -756 | 143 | -89 |
| 102.0 | 120 | 552 | 275 | 390 | -182 | -258 |
| 103.9 | 30 | 239 | 485 | -340 | 120 | -84 |
| 105.0 | 31 | 48 | 2 | -10 | 8 | -39 |
| 105.6 | 8 | 204 | 39 | -90 | 17 | -40 |
| 108.4 | 0 | 884 | 1592 | -1186 | 14 | -10 |
| 109.6 | 826 | 35 | 24 | -29 | -142 | 170 |
| 111.4 | 11412 | 1 | 286 | -14 | -1806 | 86 |
| 113.4 | 83 | 8 | 58 | -22 | 69 | -26 |
| 114.8 | 147 | 409 | 32 | 115 | 69 | 245 |
| 117.5 | 379 | 1387 | 991 | -1173 | -613 | 725 |
| 119.4 | 1 | 12 | 55 | -26 | 9 | -4 |
| 121.3 | 560 | 125 | 1630 | -452 | 955 | -265 |
| 122.3 | 106 | 50 | 216 | -104 | 151 | -73 |
| 126.9 | 1 | 161 | 562 | -301 | -18 | 10 |
| 129.2 | 444 | 241 | 11 | -51 | -69 | 327 |
| 131.4 | 47 | 91 | 1099 | -317 | -228 | 66 |
| 134.4 | 2472 | 0 | 72 | -2 | -422 | 14 |
| 136.5 | 1054 | 60 | 329 | 140 | -588 | -251 |
| 137.0 | 6 | 27 | 17 | 22 | -10 | -13 |
| 141.3 | 211 | 36 | 312 | -106 | -257 | 87 |
| 162.3 | 5992 | 99 | 122 | -110 | -856 | 771 |
| 165.4 | 428 | 44 | 117 | -72 | -223 | 137 |
| 170.4 | 3528 | 565 | 819 | -681 | -1700 | 1412 |
| 189.5 | 8437 | 237 | 9180 | 1476 | 8801 | 1415 |
| 198.5 | 18950 | 127 | 93 | -109 | -1329 | 1550 |
| 207.8 | 32 | 5 | 14 | -9 | -21 | 13 |
| 208.1 | 14 | 0 | 274 | 11 | 61 | 2 |
| 227.4 | 14501 | 514 | 1801 | -962 | -5111 | 2729 |
| 231.3 | 1644 | 11 | 158 | -41 | -509 | 132 |
| 238.6 | 12273 | 87 | 4748 | -642 | -7633 | 1033 |
| 241.2 | 1517 | 613 | 2369 | -1205 | -1896 | 964 |
| 243.9 | 6539 | 27776 | 22336 | -24908 | 12085 | -13476 |
| 263.1 | 665 | 208 | 2710 | -751 | 1342 | -372 |
| 275.5 | 86 | 358 | 64 | 151 | 74 | 176 |
| 281.0 | 3123 | 11034 | 3709 | 6397 | 3403 | 5870 |
| 304.6 | 21 | 354 | 16134 | 2389 | 583 | 86 |
| 376.8 | 4196 | 553 | 417 | 480 | -1323 | -1524 |
| 385.5 | 83 | 32230 | 207 | 2585 | 131 | 1631 |
| 398.5 | 8650 | 239 | 5417 | -1137 | 6845 | -1436 |
| 408.1 | 88 | 3280 | 10154 | -5771 | -945 | 537 |
| 413.0 | 5840 | 757 | 9181 | 2637 | -7322 | -2103 |
| 421.2 | 1343 | 1746 | 3430 | -2447 | -2146 | 1531 |
| ε∞ | 3.688 | 3.448 | 3.491 | -0.157 | 0.004 | 0.012 |

Each line is a damped oscillator, which adds S/(ω₀² − ω² − iγω) to ε∞. A harmonic calculation gives no γ, so for drawing and tabulating the curves it is set to 3 cm⁻¹ plus 2% of ω₀, which is a setting and not a result. The peaks' heights rest on that, and their areas don't. With the complex index N = √ε, the reflectivity at normal incidence is |(N − 1)/(N + 1)|² and the absorption coefficient is 4πω Im N, with ω in cm⁻¹. Where a line is strong enough for its longitudinal frequency to lie well above it compared with the damping, the real part of the permittivity along its polarisation is negative over much of the range between the two, so light of that polarisation is strongly reflected there (a reststrahlen band), with a peak reflectivity that depends on the assumed damping. The permittivity has off-diagonal entries, which mix the polarisations, so these curves from its diagonal are approximate.

| cm⁻¹ | ε xx (real, imaginary) | ε yy (real, imaginary) | ε zz (real, imaginary) | Reflectivity along x, y, z (%) | Mean absorption (cm⁻¹) |
| --- | --- | --- | --- | --- | --- |
| 5 | 9.53, 0.02 | 6.46, 0.02 | 7.17, 0.02 | 26.1 19.0 20.8 | 0.215 |
| 10 | 9.60, 0.04 | 6.54, 0.04 | 7.23, 0.04 | 26.2 19.2 21.0 | 0.966 |
| 15 | 9.73, 0.07 | 6.71, 0.10 | 7.37, 0.08 | 26.5 19.6 21.3 | 2.89 |
| 20 | 9.96, 0.14 | 7.08, 0.49 | 7.65, 0.28 | 26.9 20.7 22.0 | 13.8 |
| 25 | 10.24, 0.41 | 6.67, 0.58 | 7.80, 0.60 | 27.5 19.6 22.4 | 29.6 |
| 30 | 10.21, 0.70 | 6.59, 0.60 | 7.18, 1.36 | 27.5 19.4 21.4 | 60.2 |
| 35 | 10.41, 0.55 | 6.89, 0.70 | 7.54, 0.58 | 27.8 20.2 21.8 | 47.3 |
| 40 | 11.20, 0.51 | 7.88, 1.17 | 7.53, 0.93 | 29.2 22.9 21.9 | 75.6 |
| 45 | 12.38, 1.05 | 6.19, 2.93 | 8.77, 1.25 | 31.2 21.2 24.8 | 176 |
| 50 | 14.39, 3.25 | 7.39, 2.26 | 7.05, 2.33 | 34.7 22.7 22.0 | 266 |
| 55 | 10.46, 4.53 | 5.00, 3.18 | 9.30, 2.71 | 30.4 19.4 26.9 | 416 |
| 60 | 10.99, 4.07 | 3.19, 2.53 | 4.71, 3.40 | 30.7 14.2 19.5 | 505 |
| 65 | 15.74, 9.64 | 4.44, 0.90 | 6.89, 2.67 | 40.4 13.3 22.2 | 511 |
| 70 | 2.71, 10.01 | 4.82, 1.54 | 5.57, 2.52 | 38.0 15.4 19.1 | 828 |
| 75 | 4.06, 4.49 | 4.95, 0.69 | 4.04, 4.11 | 22.1 14.7 20.9 | 654 |
| 80 | 4.53, 2.63 | 5.91, 0.71 | 4.27, 1.44 | 17.1 17.6 13.6 | 364 |
| 85 | 6.57, 3.17 | 7.01, 2.18 | 5.88, 1.05 | 22.3 21.8 17.8 | 436 |
| 90 | 6.38, 1.96 | 4.15, 4.45 | 5.44, 2.57 | 20.1 22.1 18.9 | 718 |
| 95 | 8.46, 1.66 | 4.77, 1.73 | 6.45, 1.50 | 24.4 15.6 19.7 | 384 |
| 100 | 9.43, 2.39 | 4.71, 3.14 | 6.55, 3.95 | 26.8 18.8 23.7 | 761 |
| 105 | 12.87, 3.91 | 3.71, 2.55 | 5.15, 3.15 | 33.1 15.2 19.6 | 806 |
| 110 | 13.92, 17.50 | 3.13, 2.14 | 3.78, 3.41 | 46.6 12.6 18.2 | 1584 |
| 115 | -3.06, 8.06 | 3.97, 2.41 | 4.92, 2.33 | 48.5 15.3 17.2 | 1691 |
| 120 | 1.02, 3.31 | 2.17, 1.79 | 4.44, 3.70 | 19.7 9.4 20.0 | 1253 |
| 125 | 3.04, 1.95 | 2.89, 0.83 | 3.11, 2.27 | 11.7 7.7 13.1 | 725 |
| 130 | 4.98, 2.55 | 3.02, 0.78 | 3.55, 2.17 | 17.8 8.1 13.6 | 725 |
| 135 | 3.87, 4.89 | 3.28, 0.39 | 3.02, 1.44 | 23.3 8.5 9.8 | 904 |
| 140 | 3.02, 1.97 | 3.52, 0.25 | 3.38, 0.92 | 11.7 9.4 9.7 | 501 |
| 145 | 4.46, 1.02 | 3.75, 0.16 | 3.69, 0.47 | 13.5 10.2 10.2 | 244 |
| 150 | 5.89, 0.94 | 3.98, 0.13 | 4.22, 0.30 | 17.7 11.0 12.0 | 188 |
| 155 | 7.53, 1.50 | 4.18, 0.13 | 4.67, 0.29 | 22.3 11.8 13.5 | 240 |
| 160 | 9.19, 4.62 | 4.38, 0.21 | 5.11, 0.40 | 28.8 12.5 15.0 | 588 |
| 165 | 4.48, 5.09 | 4.49, 0.32 | 5.44, 0.63 | 24.2 12.9 16.2 | 886 |
| 170 | 4.82, 4.71 | 4.44, 0.63 | 5.57, 1.12 | 23.4 13.0 16.9 | 971 |
| 175 | 4.62, 2.23 | 4.28, 0.27 | 5.71, 0.75 | 16.3 12.2 17.0 | 533 |
| 180 | 6.95, 1.90 | 4.53, 0.17 | 6.70, 1.01 | 21.3 13.0 19.9 | 447 |
| 185 | 9.64, 3.68 | 4.75, 0.20 | 8.12, 2.75 | 28.4 13.8 24.7 | 855 |
| 190 | 7.69, 8.79 | 4.81, 0.32 | 3.95, 7.17 | 34.1 14.0 30.2 | 2341 |
| 195 | 8.22, 9.07 | 4.95, 0.24 | 2.00, 2.20 | 34.9 14.5 11.5 | 1773 |
| 200 | -2.15, 12.49 | 5.10, 0.26 | 3.31, 0.97 | 49.8 14.9 9.5 | 2549 |
| 205 | -1.64, 3.83 | 5.34, 0.23 | 4.22, 0.70 | 39.3 15.7 12.3 | 1651 |
| 210 | 1.28, 2.01 | 5.63, 0.27 | 4.76, 0.67 | 11.1 16.6 14.1 | 838 |
| 215 | 3.55, 1.80 | 6.01, 0.35 | 5.45, 0.62 | 12.4 17.7 16.2 | 600 |
| 220 | 5.93, 2.73 | 6.51, 0.51 | 6.29, 0.84 | 20.3 19.2 18.8 | 750 |
| 225 | 7.66, 7.31 | 7.17, 0.89 | 7.24, 1.66 | 31.5 21.0 21.8 | 1585 |
| 230 | 1.23, 8.31 | 7.90, 1.39 | 7.56, 2.36 | 36.4 23.0 23.2 | 2471 |
| 235 | 2.69, 6.78 | 9.61, 2.63 | 9.47, 4.06 | 30.0 27.3 28.5 | 2542 |
| 240 | -1.04, 9.31 | 11.49, 7.81 | 8.92, 9.56 | 43.5 35.3 35.9 | 4843 |
| 245 | -4.07, 5.92 | 0.28, 13.63 | -0.98, 12.27 | 53.3 47.0 47.3 | 7731 |
| 250 | -3.05, 2.24 | -2.27, 4.41 | -2.39, 4.12 | 59.6 44.0 45.1 | 5905 |
| 255 | -1.45, 1.16 | -0.04, 1.81 | -0.09, 1.93 | 51.9 19.8 20.9 | 3476 |
| 260 | -0.40, 0.90 | 1.41, 1.11 | 1.36, 1.77 | 29.3 4.9 9.3 | 2102 |
| 265 | 0.09, 0.79 | 2.36, 0.93 | 1.21, 1.72 | 14.9 6.1 9.3 | 1730 |
| 270 | 0.69, 0.60 | 3.29, 1.04 | 1.91, 0.99 | 3.3 9.6 5.0 | 1095 |
| 275 | 1.27, 0.77 | 4.22, 1.98 | 2.76, 1.08 | 2.9 14.6 7.9 | 1285 |
| 280 | 1.25, 1.47 | 3.25, 4.61 | 2.91, 1.93 | 7.5 22.3 11.3 | 2598 |
| 285 | 0.61, 0.89 | 0.24, 2.64 | 2.35, 1.33 | 6.2 20.6 7.6 | 2389 |
| 290 | 0.98, 0.40 | 0.94, 1.01 | 3.11, 0.97 | 1.0 5.0 8.8 | 1142 |
| 295 | 1.32, 0.25 | 1.61, 0.55 | 4.07, 1.34 | 0.8 2.4 12.8 | 802 |
| 300 | 1.58, 0.19 | 2.07, 0.40 | 4.99, 3.07 | 1.4 3.6 19.1 | 1098 |
| 305 | 1.78, 0.16 | 2.31, 0.37 | 1.77, 5.93 | 2.1 4.6 28.6 | 2133 |
| 310 | 1.95, 0.13 | 2.51, 0.25 | -0.43, 2.55 | 2.8 5.2 26.7 | 1759 |
| 315 | 2.11, 0.12 | 2.73, 0.19 | 0.44, 1.05 | 3.4 6.1 9.2 | 908 |
| 320 | 2.25, 0.11 | 2.92, 0.17 | 1.12, 0.57 | 4.0 6.9 1.7 | 461 |
| 325 | 2.37, 0.10 | 3.10, 0.15 | 1.57, 0.37 | 4.5 7.6 1.8 | 302 |
| 330 | 2.49, 0.10 | 3.26, 0.15 | 1.90, 0.27 | 5.1 8.3 2.7 | 235 |
| 335 | 2.61, 0.10 | 3.42, 0.16 | 2.16, 0.21 | 5.6 8.9 3.7 | 204 |
| 340 | 2.72, 0.10 | 3.59, 0.17 | 2.37, 0.18 | 6.0 9.6 4.6 | 191 |
| 345 | 2.84, 0.11 | 3.77, 0.19 | 2.56, 0.16 | 6.5 10.3 5.4 | 191 |
| 350 | 2.96, 0.12 | 3.97, 0.23 | 2.72, 0.15 | 7.1 11.0 6.1 | 205 |
| 355 | 3.10, 0.14 | 4.21, 0.29 | 2.88, 0.15 | 7.6 12.0 6.7 | 233 |
| 360 | 3.26, 0.19 | 4.52, 0.39 | 3.04, 0.16 | 8.3 13.1 7.4 | 288 |
| 365 | 3.46, 0.28 | 4.93, 0.57 | 3.21, 0.18 | 9.1 14.5 8.1 | 393 |
| 370 | 3.69, 0.53 | 5.50, 0.94 | 3.39, 0.23 | 10.2 16.6 8.8 | 622 |
| 375 | 3.63, 1.12 | 6.28, 1.81 | 3.57, 0.33 | 10.9 19.6 9.6 | 1157 |
| 380 | 3.02, 1.00 | 6.97, 4.02 | 3.72, 0.40 | 8.6 24.5 10.2 | 1783 |
| 385 | 3.23, 0.69 | 3.75, 7.88 | 3.99, 0.51 | 8.7 32.1 11.3 | 3057 |
| 390 | 3.64, 0.85 | -0.62, 4.65 | 4.36, 0.77 | 10.5 33.2 12.9 | 3325 |
| 395 | 3.83, 1.65 | 0.02, 2.07 | 4.71, 1.49 | 12.8 20.1 15.0 | 2921 |
| 400 | 2.62, 2.14 | 0.91, 1.29 | 4.31, 2.28 | 11.7 7.2 15.6 | 2891 |
| 405 | 2.38, 1.34 | 1.47, 1.24 | 4.20, 3.01 | 7.7 5.7 17.5 | 2698 |
| 410 | 2.58, 1.47 | 1.35, 1.22 | 2.68, 3.93 | 8.7 5.7 19.8 | 3342 |
| 415 | 1.90, 1.48 | 1.42, 0.86 | 1.06, 3.09 | 7.5 3.5 18.4 | 3305 |
| 420 | 1.77, 0.91 | 1.57, 0.74 | 0.85, 1.95 | 4.3 3.1 12.3 | 2497 |
| 425 | 1.84, 0.53 | 1.57, 0.51 | 0.86, 1.14 | 3.1 2.2 6.3 | 1648 |
| 430 | 2.04, 0.29 | 1.76, 0.29 | 1.22, 0.60 | 3.3 2.2 1.9 | 854 |
| 435 | 2.21, 0.19 | 1.94, 0.19 | 1.55, 0.36 | 3.9 2.8 1.7 | 504 |
| 440 | 2.35, 0.13 | 2.09, 0.14 | 1.79, 0.25 | 4.5 3.4 2.3 | 341 |
| 445 | 2.45, 0.10 | 2.20, 0.11 | 1.97, 0.18 | 4.9 3.8 2.9 | 251 |
| 450 | 2.54, 0.08 | 2.30, 0.09 | 2.11, 0.14 | 5.2 4.2 3.5 | 195 |
| 455 | 2.61, 0.07 | 2.38, 0.08 | 2.22, 0.11 | 5.5 4.6 3.9 | 158 |
| 460 | 2.67, 0.06 | 2.45, 0.07 | 2.31, 0.09 | 5.8 4.8 4.3 | 132 |
| 465 | 2.72, 0.05 | 2.51, 0.06 | 2.39, 0.08 | 6.0 5.1 4.6 | 112 |
| 470 | 2.76, 0.04 | 2.56, 0.05 | 2.46, 0.07 | 6.2 5.3 4.9 | 97.2 |
| 475 | 2.80, 0.04 | 2.60, 0.05 | 2.52, 0.06 | 6.4 5.5 5.1 | 85.5 |
| 480 | 2.84, 0.03 | 2.65, 0.04 | 2.57, 0.05 | 6.5 5.7 5.4 | 76.0 |
| 485 | 2.87, 0.03 | 2.68, 0.04 | 2.61, 0.04 | 6.6 5.9 5.6 | 68.3 |
| 490 | 2.90, 0.03 | 2.72, 0.03 | 2.65, 0.04 | 6.8 6.0 5.7 | 61.8 |
| 495 | 2.93, 0.02 | 2.75, 0.03 | 2.69, 0.04 | 6.9 6.1 5.9 | 56.4 |

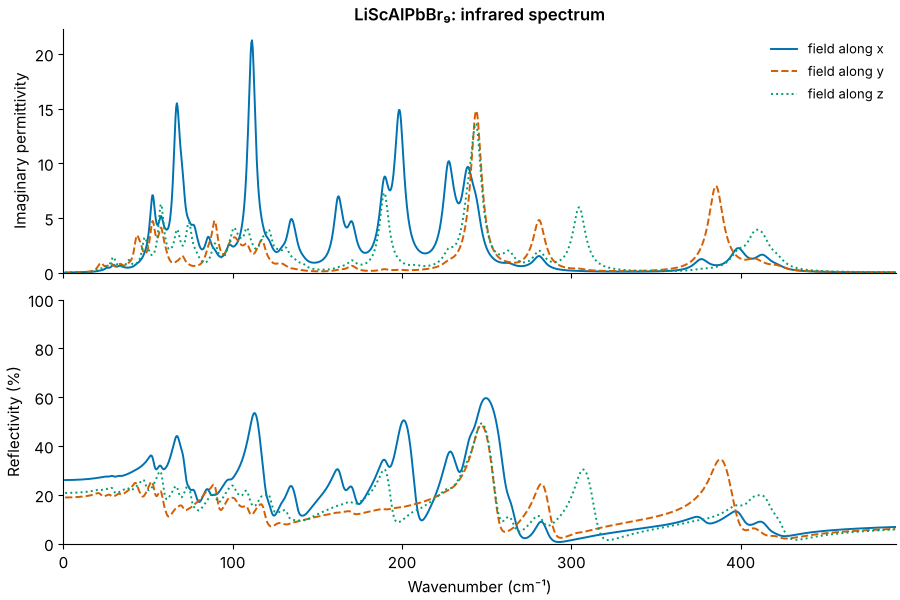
The imaginary permittivity (top) and the reflectivity at normal incidence (bottom) of polymorph F1 of LiScAlPbBr9, for light polarised along each Cartesian axis. Each line has an assumed width of 3 cm⁻¹ plus 2% of its frequency.

Without damping, the widest bands of negative permittivity are 244–260 cm⁻¹ along x; 244–256 cm⁻¹ along y and z.

## Error bars

The whole strength is 2605 ± 151 km/mol per formula unit. Worked out again, it changes by 150.9 with the Born charges raised by the program's estimate of their error. With the field's response in HSE06 instead it is 2605 km/mol per formula unit, which the error bar leaves out.

The error bars are numerical, and rounded up. They leave out the functional's own error, which is usually the larger, and all effects of temperature.

## Limits

Widths are assumed. Overtones, combinations, free carriers and the shifts that a powder's grains cause are left out.
